# Inelastic neutron scattering: Lu9Nb2Tl, polymorph F1

Lu9Nb2Tl is treated as an alloy, with no charges.

The phonons here are calculated in the learned interatomic potential that was used for the structure search.

A neutron that creates a phonon loses that phonon's energy, so the scattering at each momentum transfer Q maps the spectrum. For one mode of angular frequency ω and eigenvector e, the strength is |Σ b·exp(−Q·U·Q/2)·(Q·e)/√m|²·(n + 1)·ħ/(2ω). Σ runs over the primitive cell's N atoms, b is the natural element's coherent scattering length in pymatgen's table, U the atom's mean square displacement, m its mass and n the mode's occupation. The dynamical matrix is taken at Q with the atoms' positions in its phases, so e already holds the phase factor through which the atoms interfere. S(Q, E) is the sum of the strengths in an energy bin, averaged over the directions of Q, and divided by N and by the bin's width. Modes under 0.1 THz are left out.

Polymorph F1's values are those of ordering F1-1 (P4/nmm, 48 atoms) alone. It stands for 100% of the weight at 300 K, which is its own and that of any other orderings that weren't calculated and are assigned to it. It is periodic, so disorder among the sites isn't included.

## Polymorph F1

The phonons are the learned potential's, from a supercell of 3600 atoms. In each of 40 shells of Q, 0.25 1/Å thick, 100 vectors were drawn at random. The table gives S(Q, E) in thousandths of fm² per meV and atom, averaged over ranges of Q in 1/Å. Empty rows are skipped. Below the optical modes the scattering comes from few of the vectors, and is the least sure. Warming fills the low modes, but its thermal factor also weakens every one-phonon line, so the warm spectrum can lie under the cold one at high energies.

| Energy (meV) | 20 K, Q 0 to 2 | 20 K, Q 2 to 4 | 20 K, Q 4 to 6 | 20 K, Q 6 to 8 | 20 K, Q 8 to 10 | 300 K, Q 2 to 10 |
| --- | --- | --- | --- | --- | --- | --- |
| 0.0 to 0.7 | 0.0 | 4.3 | 0.0 | 0.4 | 9.2 | 27.3 |
| 0.7 to 1.4 | 0.1 | 17.5 | 0.7 | 28.9 | 116.2 | 261.9 |
| 1.4 to 2.1 | 0.1 | 15.6 | 7.2 | 83.0 | 91.7 | 310.5 |
| 2.1 to 2.8 | 0.1 | 17.1 | 22.5 | 60.0 | 65.9 | 234.4 |
| 2.8 to 3.5 | 0.1 | 24.0 | 25.5 | 72.8 | 124.7 | 296.2 |
| 3.5 to 4.2 | 0.3 | 23.1 | 49.0 | 81.4 | 151.0 | 327.6 |
| 4.2 to 4.8 | 0.5 | 21.9 | 44.6 | 115.2 | 186.9 | 343.0 |
| 4.8 to 5.5 | 0.7 | 29.9 | 103.7 | 182.0 | 262.5 | 489.1 |
| 5.5 to 6.2 | 1.6 | 50.7 | 101.0 | 210.3 | 337.5 | 534.2 |
| 6.2 to 6.9 | 1.9 | 55.9 | 130.9 | 296.9 | 401.1 | 622.6 |
| 6.9 to 7.6 | 5.0 | 68.2 | 176.1 | 319.8 | 546.4 | 713.5 |
| 7.6 to 8.3 | 7.7 | 79.3 | 210.0 | 361.8 | 564.7 | 737.7 |
| 8.3 to 9.0 | 10.2 | 72.0 | 210.0 | 339.4 | 624.6 | 700.6 |
| 9.0 to 9.7 | 9.3 | 68.7 | 195.4 | 350.7 | 547.5 | 620.2 |
| 9.7 to 10.4 | 8.3 | 55.3 | 159.5 | 300.4 | 480.4 | 501.1 |
| 10.4 to 11.1 | 6.7 | 47.2 | 124.5 | 240.4 | 383.1 | 382.1 |
| 11.1 to 11.8 | 6.9 | 44.8 | 115.0 | 223.8 | 322.1 | 327.4 |
| 11.8 to 12.5 | 6.5 | 41.0 | 117.9 | 243.7 | 416.1 | 353.8 |
| 12.5 to 13.1 | 10.9 | 58.9 | 152.2 | 310.8 | 439.1 | 404.3 |
| 13.1 to 13.8 | 13.7 | 67.6 | 183.2 | 333.1 | 500.4 | 443.0 |
| 13.8 to 14.5 | 3.9 | 20.1 | 57.2 | 100.3 | 165.9 | 137.7 |
| 14.5 to 15.2 | 2.3 | 16.2 | 42.2 | 74.6 | 112.7 | 97.7 |
| 15.2 to 15.9 | 1.7 | 12.8 | 37.0 | 64.9 | 103.9 | 86.0 |
| 15.9 to 16.6 | 1.0 | 8.0 | 20.0 | 40.9 | 59.5 | 49.5 |
| 16.6 to 17.3 | 1.5 | 10.7 | 27.4 | 49.8 | 83.0 | 63.7 |
| 17.3 to 18.0 | 1.5 | 9.5 | 24.3 | 44.0 | 65.8 | 52.4 |
| 18.0 to 18.7 | 0.8 | 5.9 | 16.1 | 25.5 | 43.8 | 32.7 |
| 18.7 to 19.4 | 0.7 | 5.2 | 13.9 | 27.2 | 41.0 | 30.7 |
| 19.4 to 20.1 | 0.8 | 4.9 | 11.8 | 21.7 | 34.2 | 25.2 |
| 20.1 to 20.8 | 1.2 | 5.7 | 14.4 | 25.4 | 48.5 | 31.7 |
| 20.8 to 21.5 | 1.3 | 5.4 | 13.8 | 28.9 | 47.6 | 31.9 |
| 21.5 to 22.1 | 1.1 | 4.5 | 13.4 | 24.7 | 36.9 | 26.1 |
| 22.1 to 22.8 | 1.4 | 5.3 | 16.0 | 28.3 | 44.4 | 30.3 |
| 22.8 to 23.5 | 1.3 | 4.8 | 13.8 | 27.9 | 40.2 | 27.3 |
| 23.5 to 24.2 | 1.4 | 4.9 | 13.4 | 26.3 | 43.1 | 26.5 |
| 24.2 to 24.9 | 1.4 | 5.7 | 14.0 | 24.5 | 41.6 | 25.8 |
| 24.9 to 25.6 | 0.2 | 1.0 | 2.4 | 5.2 | 8.1 | 4.9 |
| 25.6 to 26.3 | 0.1 | 0.3 | 0.6 | 2.2 | 2.8 | 1.7 |
| 26.3 to 27.0 | 0.0 | 0.1 | 0.1 | 0.5 | 0.7 | 0.4 |

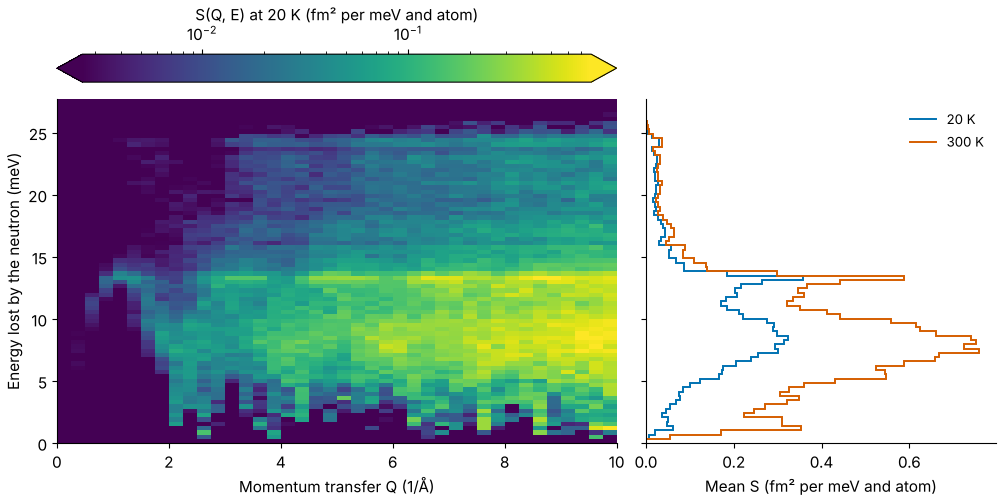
The coherent one-phonon scattering by a powder of F1 at 20 K (left, on a logarithmic scale), and its mean over Q from 2 to 10 1/Å at two temperatures (right). The speckle comes from sampling 100 vectors in each shell of Q.

These are the peaks of the mean spectrum at 20 K. A peak is a bin, 0.35 meV wide, that stands over three combined standard errors above the dip between it and any higher one. The search starts after the first bin that lies wholly above 0.1 THz, and at most the ten highest are listed.

| Energy (meV) | THz | S (fm² per meV and atom) | Standard error of S over ten batches of directions |
| --- | --- | --- | --- |
| 8.5 | 2.05 | 0.3241 | ±0.0089 |
| 13.3 | 3.22 | 0.3576 | ±0.0107 |
| 16.8 | 4.06 | 0.0430 | ±0.0018 |
| 20.9 | 5.06 | 0.0278 | ±0.0017 |
| 23.0 | 5.56 | 0.0262 | ±0.0011 |
| 24.0 | 5.81 | 0.0301 | ±0.0014 |

## Limits

The bars cover the sampling alone. Incoherent scattering, absorption, scattering by several phonons and the modes' widths are left out, as is which Q and E an instrument can reach.
